# Fermi surface and conduction: Zn3Ga8Co, polymorph F2

The bands are VASP's, in r²SCAN, with a Hubbard U where the polymorph has one.

Zn3Ga8Co is treated as an alloy, with no charges.

## Fermi surface and conduction of Zn3Ga8Co (F2)

The values are those of state F2-2, which stands for 2% of the polymorph at 300 K. The other orderings are left out.

The cell, in Å, is the one relaxed in r²SCAN+rVV10, with 24 atoms. Tensors are in its Cartesian frame.

```
    6.0894     0.0005    -0.0033
   -3.0400     5.6701     0.0023
   -0.0274    -2.8580    11.3371
```

The density was found in r²SCAN without spin polarisation or U, in VASP, with plane waves to 500 eV on a 6×6×3 mesh. The levels were then calculated on a 14×12×6 mesh, at 508 distinct points, and BoltzTraP2's Fourier series carried them to a 99×99×45 one. All that took 5600 s on 60 CPUs (AMD EPYC). These are the levels of the 8 bands that come nearest to the Fermi level, in eV from VASP's value of it, at the 120 points where one is nearest.

| k | Band 154 | Band 155 | Band 156 | Band 157 | Band 158 | Band 159 | Band 160 | Band 161 |
| --- | --- | --- | --- | --- | --- | --- | --- | --- |
| (−0.286, −0.25, 0.167) | −0.736 | −0.257 | −0.170 | 0.000 | 0.505 | 0.857 | 1.043 | 1.268 |
| (0, 0.333, 0.167) | −1.056 | −0.939 | −0.639 | −0.330 | −0.267 | 0.001 | 0.332 | 0.493 |
| (−0.071, 0.333, 0.167) | −1.133 | −1.113 | −0.546 | −0.474 | −0.308 | −0.001 | 0.400 | 0.815 |
| (−0.357, 0.417, 0.167) | −0.891 | −0.765 | −0.486 | 0.001 | 0.322 | 0.751 | 1.031 | 1.203 |
| (0.071, 0.417, 0) | −0.660 | −0.567 | −0.484 | −0.228 | −0.002 | 0.199 | 0.403 | 0.742 |
| (0.214, 0.5, 0.167) | −0.897 | −0.354 | −0.302 | 0.002 | 0.324 | 0.683 | 0.810 | 0.987 |
| (−0.357, −0.417, 0.167) | −0.755 | −0.428 | −0.002 | 0.281 | 0.526 | 1.131 | 1.227 | 1.446 |
| (0.071, 0.25, 0.333) | −1.195 | −0.898 | −0.730 | −0.531 | 0.002 | 0.292 | 0.498 | 0.808 |
| (0.429, 0.25, 0.5) | −0.345 | −0.107 | 0.002 | 0.331 | 0.491 | 0.866 | 1.005 | 1.251 |
| (0.286, −0.083, 0.333) | −1.110 | −0.989 | −0.844 | −0.458 | 0.003 | 0.617 | 0.965 | 1.214 |
| (0.357, 0.083, 0.167) | −0.854 | −0.732 | −0.444 | −0.004 | 0.405 | 0.878 | 0.997 | 1.168 |
| (−0.286, −0.25, 0.333) | −0.757 | −0.510 | −0.185 | −0.004 | 0.293 | 0.764 | 0.925 | 1.179 |
| (−0.429, 0.25, 0.5) | −0.786 | −0.621 | −0.131 | −0.004 | 0.036 | 0.706 | 1.042 | 1.171 |
| (0.429, 0.167, 0.333) | −0.671 | −0.528 | −0.338 | 0.005 | 0.426 | 0.780 | 0.857 | 1.310 |
| (0.429, 0.333, 0.5) | −0.260 | −0.175 | −0.005 | 0.262 | 0.519 | 0.937 | 0.976 | 1.223 |
| (0.071, 0.167, 0.333) | −1.360 | −1.032 | −0.997 | −0.752 | −0.006 | 0.144 | 0.722 | 1.067 |
| (−0.214, 0.333, 0.167) | −1.170 | −0.929 | −0.497 | −0.408 | 0.007 | 0.353 | 0.830 | 0.987 |
| (−0.357, 0.167, 0) | −0.782 | −0.541 | −0.363 | −0.008 | 0.222 | 0.861 | 1.036 | 1.300 |
| (0, 0.5, 0) | −0.710 | −0.611 | −0.425 | −0.281 | −0.008 | 0.234 | 0.235 | 0.721 |
| (0.286, 0.167, 0.167) | −0.959 | −0.757 | −0.470 | 0.008 | 0.337 | 0.707 | 0.949 | 1.310 |
| (0, −0.167, 0.333) | −1.321 | −1.115 | −0.824 | −0.198 | 0.008 | 0.401 | 0.534 | 1.274 |
| (0.357, −0.083, 0.333) | −0.914 | −0.707 | −0.671 | −0.077 | −0.008 | 0.787 | 0.977 | 1.248 |
| (0.286, 0.25, 0.167) | −0.888 | −0.585 | −0.009 | 0.138 | 0.400 | 0.734 | 1.169 | 1.264 |
| (0.286, 0.417, 0.167) | −0.500 | −0.200 | −0.009 | 0.144 | 0.621 | 0.766 | 1.077 | 1.274 |
| (−0.071, −0.417, 0.167) | −0.736 | −0.570 | −0.294 | −0.111 | 0.009 | 0.372 | 0.410 | 0.685 |
| (−0.429, 0, 0.333) | −0.945 | −0.771 | −0.480 | −0.009 | 0.105 | 0.542 | 0.617 | 1.013 |
| (0.286, 0.083, 0.333) | −1.130 | −0.853 | −0.710 | −0.415 | −0.009 | 0.705 | 0.905 | 1.100 |
| (−0.143, 0.5, 0.333) | −0.732 | −0.519 | −0.327 | −0.009 | 0.363 | 0.440 | 0.577 | 0.973 |
| (−0.429, −0.25, 0.333) | −0.435 | −0.087 | 0.009 | 0.349 | 0.492 | 0.819 | 0.997 | 1.374 |
| (0.214, 0.167, 0) | −1.042 | −0.700 | −0.513 | −0.063 | 0.011 | 0.355 | 0.845 | 0.879 |
| (0.5, 0.083, 0.167) | −0.729 | −0.469 | −0.384 | −0.011 | 0.436 | 0.530 | 0.770 | 1.088 |
| (−0.143, 0.417, 0.333) | −1.103 | −0.848 | −0.464 | −0.331 | −0.011 | 0.451 | 0.560 | 0.792 |
| (0.071, 0, 0.5) | −1.412 | −1.332 | −1.201 | −0.606 | −0.248 | 0.011 | 0.463 | 0.598 |
| (0.214, 0.5, 0.5) | −0.828 | −0.685 | −0.320 | −0.011 | 0.278 | 0.585 | 0.640 | 0.921 |
| (0.214, 0, 0.167) | −1.164 | −1.019 | −0.705 | −0.526 | 0.012 | 0.611 | 0.856 | 1.130 |
| (0.143, 0.167, 0.333) | −1.189 | −1.156 | −0.858 | −0.651 | 0.012 | 0.488 | 0.673 | 1.041 |
| (0.5, 0.167, 0.5) | −0.592 | −0.484 | −0.012 | 0.133 | 0.376 | 0.566 | 0.990 | 1.138 |
| (−0.214, 0.417, 0.5) | −1.105 | −0.814 | −0.644 | −0.304 | 0.012 | 0.348 | 0.602 | 0.751 |
| (−0.143, 0.417, 0) | −1.085 | −0.613 | −0.439 | −0.318 | 0.013 | 0.273 | 0.612 | 0.673 |
| (0.214, 0.5, 0) | −0.909 | −0.443 | −0.153 | 0.013 | 0.396 | 0.612 | 0.715 | 0.861 |
| (−0.214, 0.417, 0.333) | −1.083 | −0.885 | −0.558 | −0.460 | 0.013 | 0.609 | 0.665 | 0.853 |
| (0.429, 0, 0) | −0.505 | −0.464 | −0.317 | 0.014 | 0.434 | 0.756 | 0.898 | 0.998 |
| (−0.143, −0.417, 0.167) | −0.697 | −0.358 | −0.177 | 0.014 | 0.233 | 0.538 | 0.695 | 0.731 |
| (0.286, −0.333, 0.167) | −0.816 | −0.559 | −0.495 | −0.359 | 0.014 | 0.432 | 0.821 | 0.903 |
| (−0.429, −0.333, 0.333) | −0.470 | −0.189 | −0.014 | 0.096 | 0.552 | 0.995 | 1.110 | 1.257 |
| (−0.357, 0.417, 0.5) | −0.926 | −0.709 | −0.601 | −0.521 | −0.015 | 0.631 | 0.720 | 1.053 |
| (0.429, 0.5, 0.333) | −0.864 | −0.803 | −0.415 | −0.016 | 0.337 | 0.631 | 0.887 | 0.988 |
| (−0.429, 0, 0.167) | −0.672 | −0.579 | −0.349 | −0.017 | 0.309 | 0.648 | 0.695 | 0.922 |
| (0.071, 0.417, 0.5) | −0.707 | −0.346 | −0.232 | 0.017 | 0.181 | 0.380 | 0.536 | 0.733 |
| (−0.071, −0.25, 0.167) | −1.289 | −1.051 | −0.479 | −0.191 | 0.018 | 0.240 | 0.534 | 0.914 |
| (0.5, 0, 0.333) | −0.950 | −0.707 | −0.550 | −0.018 | 0.180 | 0.354 | 0.823 | 1.125 |
| (−0.071, 0.417, 0.333) | −0.958 | −0.583 | −0.348 | −0.190 | −0.018 | 0.175 | 0.388 | 0.789 |
| (−0.429, −0.167, 0.333) | −0.639 | −0.450 | −0.018 | 0.026 | 0.371 | 0.689 | 0.974 | 1.328 |
| (0.071, 0.5, 0.5) | −0.605 | −0.414 | −0.121 | −0.018 | 0.237 | 0.390 | 0.497 | 0.738 |
| (−0.143, 0.25, 0.333) | −1.251 | −1.111 | −0.998 | −0.637 | −0.019 | 0.305 | 0.633 | 1.182 |
| (0.071, 0.333, 0.333) | −1.042 | −0.600 | −0.372 | −0.250 | 0.019 | 0.133 | 0.395 | 0.748 |
| (−0.214, −0.167, 0.333) | −0.934 | −0.878 | −0.626 | −0.366 | 0.019 | 0.363 | 0.562 | 0.734 |
| (0.5, 0, 0.5) | −0.983 | −0.960 | −0.556 | 0.019 | 0.027 | 0.296 | 0.674 | 1.213 |
| (0.357, 0.417, 0) | −0.611 | −0.405 | −0.020 | 0.465 | 0.660 | 0.862 | 1.351 | 1.436 |
| (0.071, 0.5, 0) | −0.614 | −0.545 | −0.407 | −0.243 | 0.021 | 0.205 | 0.306 | 0.767 |
| (0, −0.333, 0.333) | −1.036 | −0.801 | −0.179 | 0.022 | 0.192 | 0.244 | 0.629 | 0.818 |
| (0.143, 0.5, 0.5) | −0.717 | −0.497 | −0.218 | 0.022 | 0.406 | 0.468 | 0.526 | 0.754 |
| (0.214, 0.083, 0.333) | −1.254 | −1.108 | −0.824 | −0.558 | 0.023 | 0.720 | 0.875 | 1.089 |
| (0.357, 0.417, 0.167) | −0.551 | −0.285 | −0.024 | 0.161 | 0.640 | 0.902 | 1.215 | 1.394 |
| (−0.143, −0.167, 0.167) | −1.077 | −1.039 | −0.630 | −0.361 | 0.024 | 0.314 | 0.630 | 0.951 |
| (−0.429, 0.333, 0.5) | −0.930 | −0.622 | −0.370 | −0.024 | 0.026 | 0.756 | 0.883 | 1.034 |
| (−0.071, 0.417, 0.5) | −0.942 | −0.487 | −0.211 | −0.024 | 0.054 | 0.277 | 0.410 | 0.853 |
| (0.143, −0.25, 0.167) | −1.213 | −1.043 | −0.776 | −0.475 | −0.025 | 0.417 | 0.854 | 1.014 |
| (−0.357, 0.083, 0) | −0.724 | −0.442 | −0.382 | −0.026 | 0.323 | 0.771 | 0.945 | 1.005 |
| (0.429, −0.25, 0.167) | −0.679 | −0.554 | −0.142 | −0.026 | 0.589 | 0.650 | 0.771 | 0.986 |
| (−0.286, 0.417, 0.5) | −1.032 | −0.814 | −0.753 | −0.463 | −0.026 | 0.427 | 0.641 | 0.900 |
| (−0.429, 0.25, 0.167) | −0.579 | −0.389 | −0.338 | −0.027 | 0.307 | 0.748 | 0.839 | 1.277 |
| (−0.214, −0.417, 0.167) | −0.489 | −0.233 | −0.095 | 0.027 | 0.449 | 0.739 | 0.879 | 1.131 |
| (0.5, −0.167, 0.167) | −0.540 | −0.450 | 0.027 | 0.309 | 0.408 | 0.620 | 0.792 | 0.976 |
| (0.286, 0, 0.333) | −1.188 | −0.977 | −0.753 | −0.310 | −0.027 | 0.837 | 0.948 | 1.183 |
| (0.143, 0.25, 0.333) | −1.152 | −0.895 | −0.579 | −0.501 | −0.027 | 0.438 | 0.573 | 0.851 |
| (0.214, 0.417, 0) | −0.458 | −0.255 | −0.028 | 0.097 | 0.221 | 0.688 | 0.812 | 0.997 |
| (−0.214, 0.25, 0.167) | −1.103 | −1.028 | −0.619 | −0.454 | −0.028 | 0.347 | 0.880 | 0.972 |
| (0.357, 0.5, 0.167) | −0.801 | −0.514 | −0.092 | −0.028 | 0.652 | 0.744 | 0.899 | 1.109 |
| (0.5, 0.083, 0.5) | −0.830 | −0.788 | −0.401 | −0.028 | 0.217 | 0.437 | 0.863 | 1.055 |
| (0.5, 0.25, 0.167) | −0.526 | −0.310 | −0.029 | 0.259 | 0.563 | 0.738 | 0.835 | 1.253 |
| (−0.214, −0.333, 0.333) | −0.666 | −0.568 | −0.029 | 0.146 | 0.410 | 0.720 | 0.845 | 1.153 |
| (0, 0.25, 0.5) | −1.303 | −0.932 | −0.830 | 0.029 | 0.219 | 0.413 | 0.690 | 0.968 |
| (−0.071, −0.333, 0.167) | −1.111 | −0.831 | −0.394 | −0.147 | 0.030 | 0.362 | 0.573 | 0.784 |
| (−0.071, 0.417, 0.167) | −0.947 | −0.871 | −0.405 | −0.344 | −0.031 | 0.089 | 0.382 | 0.665 |
| (−0.214, −0.333, 0.167) | −0.687 | −0.285 | −0.066 | −0.031 | 0.404 | 0.684 | 0.923 | 1.114 |
| (0.429, −0.25, 0.333) | −0.825 | −0.674 | −0.196 | −0.031 | 0.399 | 0.652 | 0.727 | 1.100 |
| (0, 0.333, 0) | −1.101 | −0.966 | −0.865 | −0.190 | −0.128 | 0.032 | 0.379 | 0.579 |
| (0.286, 0.417, 0) | −0.548 | −0.337 | 0.032 | 0.410 | 0.480 | 0.761 | 1.134 | 1.267 |
| (−0.286, −0.333, 0.167) | −0.367 | −0.169 | 0.032 | 0.136 | 0.620 | 0.720 | 1.218 | 1.439 |
| (0.143, 0.333, 0.333) | −0.941 | −0.626 | −0.308 | 0.032 | 0.067 | 0.388 | 0.646 | 0.946 |
| (0.357, 0.333, 0.333) | −0.470 | −0.260 | 0.032 | 0.417 | 0.658 | 0.892 | 1.157 | 1.380 |
| (0.143, 0.333, 0.5) | −0.906 | −0.583 | −0.181 | −0.032 | 0.129 | 0.356 | 0.696 | 0.826 |
| (−0.429, 0.083, 0) | −0.498 | −0.330 | −0.229 | −0.033 | 0.412 | 0.635 | 0.816 | 1.015 |
| (0, 0.417, 0.167) | −0.749 | −0.594 | −0.525 | −0.331 | −0.065 | 0.034 | 0.345 | 0.600 |
| (0, 0.5, 0.5) | −0.611 | −0.392 | −0.207 | 0.034 | 0.279 | 0.370 | 0.397 | 0.735 |
| (0.071, −0.417, 0.333) | −1.031 | −0.567 | −0.244 | −0.035 | 0.260 | 0.357 | 0.435 | 0.795 |
| (0.429, −0.333, 0.333) | −0.859 | −0.752 | −0.406 | 0.035 | 0.300 | 0.637 | 0.799 | 0.918 |
| (0.143, 0.25, 0.5) | −1.137 | −0.767 | −0.576 | −0.257 | 0.035 | 0.341 | 0.594 | 0.836 |
| (0, 0.25, 0.167) | −1.283 | −1.014 | −0.896 | −0.738 | −0.378 | 0.037 | 0.437 | 0.881 |
| (0.357, 0.5, 0.333) | −0.920 | −0.690 | −0.476 | −0.037 | 0.321 | 0.586 | 0.859 | 1.151 |
| (0.357, −0.25, 0.333) | −0.843 | −0.822 | −0.421 | −0.390 | 0.037 | 0.656 | 0.764 | 1.025 |
| (0.429, −0.417, 0.333) | −0.908 | −0.704 | −0.628 | 0.038 | 0.226 | 0.627 | 0.754 | 0.976 |
| (0.5, 0.5, 0.5) | −1.094 | −0.864 | −0.703 | 0.038 | 0.173 | 0.424 | 0.711 | 1.144 |
| (0.429, −0.167, 0.167) | −0.601 | −0.464 | −0.231 | 0.039 | 0.472 | 0.706 | 0.775 | 0.998 |
| (−0.143, −0.333, 0.333) | −0.944 | −0.663 | −0.190 | 0.039 | 0.205 | 0.493 | 0.662 | 0.808 |
| (−0.429, 0.167, 0.167) | −0.576 | −0.412 | −0.400 | 0.040 | 0.451 | 0.715 | 0.840 | 1.007 |
| (−0.071, −0.417, 0.333) | −0.713 | −0.426 | −0.211 | −0.040 | 0.178 | 0.367 | 0.563 | 0.682 |
| (0, 0, 0.5) | −1.467 | −1.425 | −1.240 | −0.556 | −0.317 | −0.040 | 0.474 | 0.490 |
| (−0.071, 0.083, 0.5) | −1.415 | −1.345 | −1.187 | −0.496 | −0.312 | 0.040 | 0.449 | 0.618 |
| (0.429, 0.417, 0.5) | −0.623 | −0.546 | −0.256 | 0.040 | 0.375 | 0.705 | 0.914 | 1.297 |
| (0.214, 0.167, 0.167) | −1.137 | −0.913 | −0.596 | −0.331 | 0.041 | 0.512 | 0.935 | 1.045 |
| (0.143, 0.25, 0.167) | −1.196 | −0.921 | −0.586 | −0.392 | −0.041 | 0.232 | 0.654 | 0.805 |
| (0, 0.417, 0) | −0.791 | −0.719 | −0.654 | −0.304 | −0.042 | 0.078 | 0.290 | 0.763 |
| (0.286, 0.5, 0.167) | −0.886 | −0.376 | −0.155 | −0.042 | 0.474 | 0.744 | 1.001 | 1.140 |
| (−0.429, 0.167, 0.333) | −0.825 | −0.638 | −0.342 | 0.042 | 0.285 | 0.706 | 0.815 | 1.155 |
| (0.357, 0, 0.5) | −1.033 | −0.800 | −0.559 | −0.352 | −0.042 | 0.589 | 0.871 | 0.983 |
| (−0.214, 0.25, 0.333) | −1.183 | −1.089 | −0.863 | −0.598 | −0.043 | 0.510 | 0.846 | 1.071 |
| (0, 0.5, 0.333) | −0.545 | −0.354 | −0.263 | −0.043 | 0.043 | 0.229 | 0.425 | 0.755 |
| (0.143, 0.167, 0.167) | −1.251 | −1.062 | −0.668 | −0.604 | −0.044 | 0.334 | 0.619 | 0.805 |

For the density VASP printed:

```
       N       E                     dE             d eps       ncg     rms          rms(c)
DAV:   1    -0.266158697281E+03   -0.26616E+03   -0.68699E+00 32480   0.216E+01    0.368E+00
DAV:   2    -0.266320786184E+03   -0.16209E+00   -0.30414E+00 31700   0.385E+01    0.766E+00
DAV:   3    -0.266116708077E+03    0.20408E+00   -0.19376E+00 35810   0.214E+01    0.574E+00
DAV:   4    -0.266149686106E+03   -0.32978E-01   -0.61392E-01 39130   0.382E+00    0.696E+00
DAV:   5    -0.266148623445E+03    0.10627E-02   -0.23634E-01 32310   0.680E+00    0.105E+01
DAV:   6    -0.266172016416E+03   -0.23393E-01   -0.44417E-01 31490   0.138E+01    0.629E+00
DAV:   7    -0.266350691351E+03   -0.17867E+00   -0.58264E-01 32500   0.110E+01    0.557E+00
DAV:   8    -0.266368161643E+03   -0.17470E-01   -0.21312E-01 37070   0.198E+00    0.543E+00
DAV:   9    -0.266481313197E+03   -0.11315E+00   -0.11357E-01 34790   0.443E+00    0.884E+00
DAV:  10    -0.266310802727E+03    0.17051E+00   -0.15628E-01 31540   0.589E+00    0.572E+00
DAV:  11    -0.266238074177E+03    0.72729E-01   -0.13021E-01 36960   0.467E+00    0.298E+00
DAV:  12    -0.266245119561E+03   -0.70454E-02   -0.36299E-02 34090   0.953E-01    0.344E+00
DAV:  13    -0.266235788387E+03    0.93312E-02   -0.18729E-02 39470   0.125E+00    0.321E+00
DAV:  14    -0.266199938273E+03    0.35850E-01   -0.55288E-02 30430   0.436E+00    0.294E+00
DAV:  15    -0.266200108886E+03   -0.17061E-03   -0.10920E-02 34930   0.746E-01    0.211E+00
DAV:  16    -0.266201078412E+03   -0.96953E-03   -0.32758E-03 37240   0.323E-01    0.222E+00
DAV:  17    -0.266198708260E+03    0.23702E-02   -0.26743E-03 33290   0.596E-01    0.260E+00
DAV:  18    -0.266197389952E+03    0.13183E-02   -0.55947E-04 20760   0.337E-01    0.227E+00
DAV:  19    -0.266197020560E+03    0.36939E-03   -0.16881E-04 18100   0.173E-01    0.189E+00
DAV:  20    -0.266194400269E+03    0.26203E-02   -0.62446E-04 22610   0.429E-01    0.108E+00
DAV:  21    -0.266191948432E+03    0.24518E-02   -0.17221E-03 27270   0.498E-01    0.122E+00
DAV:  22    -0.266192027879E+03   -0.79447E-04   -0.47693E-04 23110   0.150E-01    0.123E+00
DAV:  23    -0.266191664301E+03    0.36358E-03   -0.89038E-05 15730   0.163E-01    0.116E+00
DAV:  24    -0.266189596321E+03    0.20680E-02   -0.41359E-03 29060   0.101E+00    0.860E-01
DAV:  25    -0.266188120051E+03    0.14763E-02   -0.45526E-03 35140   0.111E+00    0.511E-01
DAV:  26    -0.266187954565E+03    0.16549E-03   -0.74872E-04 29630   0.235E-01    0.326E-01
DAV:  27    -0.266187918749E+03    0.35816E-04   -0.81099E-05 15440   0.117E-01    0.286E-01
DAV:  28    -0.266187927045E+03   -0.82959E-05   -0.94607E-05 16100   0.179E-01    0.281E-01
DAV:  29    -0.266187595654E+03    0.33139E-03   -0.59769E-05 14570   0.212E-01    0.146E-01
DAV:  30    -0.266187475548E+03    0.12011E-03   -0.58393E-05 13980   0.952E-02    0.285E-01
DAV:  31    -0.266187513609E+03   -0.38061E-04   -0.43734E-05 13900   0.143E-01    0.240E-01
DAV:  32    -0.266187593888E+03   -0.80279E-04   -0.26047E-05 13750   0.925E-02    0.155E-01
DAV:  33    -0.266187620126E+03   -0.26238E-04   -0.76267E-05 15390   0.682E-02    0.141E-01
DAV:  34    -0.266187666538E+03   -0.46412E-04   -0.18260E-05 13720   0.640E-02    0.928E-02
DAV:  35    -0.266187682046E+03   -0.15508E-04   -0.11749E-05 13810   0.572E-02    0.755E-02
DAV:  36    -0.266187705088E+03   -0.23042E-04   -0.96371E-06 13530   0.465E-02    0.505E-02
DAV:  37    -0.266187728178E+03   -0.23089E-04   -0.90312E-06 13760   0.522E-02    0.279E-02
DAV:  38    -0.266187746226E+03   -0.18049E-04   -0.75719E-06 13560   0.428E-02    0.801E-03
DAV:  39    -0.266187757804E+03   -0.11578E-04   -0.68305E-06 13630   0.441E-02    0.506E-03
DAV:  40    -0.266187760556E+03   -0.27516E-05   -0.61775E-06 13510   0.394E-02
   1 F= -.26618776E+03 E0= -.26617440E+03  d E =-.267141E-01
```

### The Fermi surface

Counting the electrons on the fine mesh at 300 K puts the Fermi level +2 meV from VASP's. The sheets are:

| Band | Share of the zone filled | States per eV and cell | Speed (10⁶ m/s) | Width (eV) |
| --- | --- | --- | --- | --- |
| 156 | 0.938 | 0.933 | 0.48 | 1.56 |
| 157 | 0.690 | 2.10 | 0.55 | 1.48 |
| 158 | 0.366 | 2.13 | 0.51 | 1.56 |
| 159 | 0.006 | 0.288 | 0.29 | 1.17 |

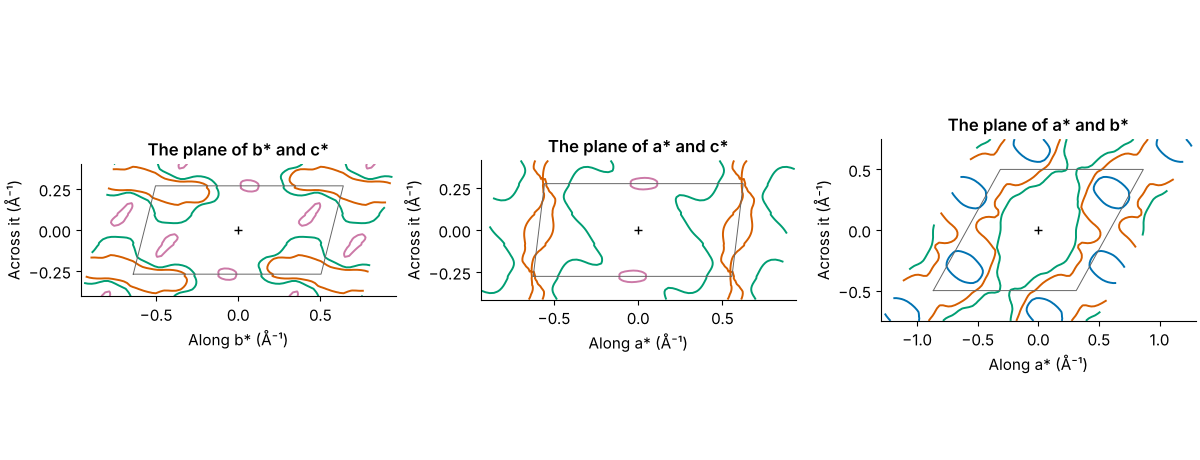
The Fermi surface of Zn3Ga8Co (F2), cut by three planes through Γ, which the cross marks. The grey outline is one cell of the reciprocal lattice, whose a*, b* and c* lie along the Cartesian directions (0.87, 0.47, 0.12), (0.00, 0.97, 0.24) and (0.00, 0.00, 1.00). Colours tell the bands apart.

### Conduction

With one time τ between collisions, σ/τ = e² ∑ vv (−∂f/∂E) over a unit volume. At 300 K, in 10¹⁹ S/(m s), it is:

```
   24.882    -0.399     2.349
   -0.399    19.039    -2.541
    2.349    -2.541    14.642
```

Each principal value gives a plasma energy ħ√(σ/τε₀). With one free path λ instead, σ/λ is the same sum with each term over its speed. In 10¹⁴ S/m² it is:

```
    4.305    -0.093     0.346
   -0.093     3.501    -0.320
    0.346    -0.320     2.692
```

4 bands cross the Fermi level, with 0.23 states per eV and atom and a root mean square speed of 0.51×10⁶ m/s. The unscreened plasma energies along the principal axes are 2.5, 3.1 and 3.5 eV. The product of the resistivity and the free path is 29×10⁻¹⁶ Ω m², the inverse of the mean σ/λ, which is for grains side by side.

| T (K) | Fermi level (meV) | States per eV and atom | σ/τ (S/(m s)) | σ/τ on the coarser mesh | S (μV/K) | S on the coarser mesh |
| --- | --- | --- | --- | --- | --- | --- |
| 300 | +2 | 0.228 | 1.95×10²⁰ | 1.31×10²⁰ | +4.2 | +5.8 |
| 600 | +3 | 0.227 | 1.96×10²⁰ | 1.31×10²⁰ | +8.6 | +10.5 |
| 900 | +4 | 0.230 | 1.96×10²⁰ | 1.32×10²⁰ | +12.1 | +14.5 |

### Limits

Two bands touch within 0.1 eV of the Fermi level. The Fourier series rounds that crossing, which tends to make the density of states too high and the speeds too low. A mesh twice as coarse, on the same density, changes the mean σ/τ by 33%, and a Fourier series smooths the places where bands cross. Spin–orbit coupling is left out. The time between collisions wasn't calculated, since that needs the coupling to phonons, so no resistivity is predicted. One time for all carriers often gives a metal's Seebeck coefficient the wrong sign.
